# Local structure and the atoms' vibrations: Ce3Sc5Al8O24, polymorph F1

The nominal charges in Ce3Sc5Al8O24 are Ce +3, Sc +3, Al +3 and O -2.

The phonons here are calculated in the learned interatomic potential that was used for the structure search.

Total scattering and X-ray absorption fine structure see distances between atoms, blurred by vibration. Neighbours tend to move together, so the blur is less than their separate motions would give. For two atoms joined by the unit vector d, the mean square relative displacement is σ² = d·U₁·d + d·U₂·d − 2⟨(d·u₁)(d·u₂)⟩, where U is an atom's own mean square displacement and the last term is summed over all the phonons with their phases.

Polymorph F1's values are those of ordering S1 (P1, 40 atoms) alone. It stands for 100% of the weight at 300 K, which is its own and that of any other orderings that weren't calculated and are assigned to it. It is periodic, so disorder among the sites isn't included.

## Polymorph F1

The phonons are the learned potential's, from a supercell of 3440 atoms and a mesh of 8×8×6 wave vectors. Distances are those of its static structure, with no thermal expansion.

### Near contacts

Each row is a set of contacts that symmetry makes equal, in the first shell of its two elements. Two elements are listed if their shortest distance is within 1.25 times the larger of their nearest-neighbour distances. A shell ends at the widest gap in their distances that begins within 1.35 times the shortest. σ² is in Å². The last column is the share of the two atoms' separate motion at 300 K that their moving together removes.

| Pair | Length (Å) | In the primitive cell | σ² at 20 K | σ² at 100 K | σ² at 200 K | σ² at 300 K | σ² at 450 K | σ² at 600 K | Correlation |
| --- | --- | --- | --- | --- | --- | --- | --- | --- | --- |
| Al–O | 1.734 | 1 | 0.0022 | 0.0022 | 0.0022 | 0.0023 | 0.0027 | 0.0031 | 72% |
| Al–O | 1.734 | 1 | 0.0022 | 0.0022 | 0.0022 | 0.0023 | 0.0026 | 0.0031 | 71% |
| Al–O | 1.735 | 1 | 0.0022 | 0.0022 | 0.0022 | 0.0023 | 0.0027 | 0.0031 | 71% |
| Al–O | 1.737 | 1 | 0.0021 | 0.0021 | 0.0022 | 0.0023 | 0.0027 | 0.0031 | 70% |
| Al–O | 1.737 | 1 | 0.0022 | 0.0022 | 0.0022 | 0.0023 | 0.0027 | 0.0031 | 71% |
| Al–O | 1.738 | 1 | 0.0022 | 0.0022 | 0.0022 | 0.0024 | 0.0027 | 0.0032 | 72% |
| Al–O | 1.739 | 1 | 0.0022 | 0.0022 | 0.0022 | 0.0024 | 0.0027 | 0.0032 | 71% |
| Al–O | 1.745 | 1 | 0.0022 | 0.0022 | 0.0023 | 0.0024 | 0.0028 | 0.0032 | 71% |
| Al–O | 1.746 | 1 | 0.0022 | 0.0022 | 0.0022 | 0.0024 | 0.0027 | 0.0032 | 66% |
| Al–O | 1.749 | 1 | 0.0022 | 0.0022 | 0.0023 | 0.0024 | 0.0028 | 0.0033 | 70% |
| Al–O | 1.752 | 1 | 0.0023 | 0.0023 | 0.0023 | 0.0025 | 0.0028 | 0.0033 | 69% |
| Al–O | 1.753 | 1 | 0.0023 | 0.0023 | 0.0023 | 0.0025 | 0.0029 | 0.0034 | 72% |
| Al–O | 1.754 | 1 | 0.0023 | 0.0023 | 0.0023 | 0.0024 | 0.0028 | 0.0033 | 67% |
| Al–O | 1.754 | 1 | 0.0023 | 0.0023 | 0.0023 | 0.0025 | 0.0029 | 0.0034 | 73% |
| Al–O | 1.755 | 1 | 0.0023 | 0.0023 | 0.0023 | 0.0024 | 0.0028 | 0.0033 | 67% |
| Al–O | 1.756 | 1 | 0.0023 | 0.0023 | 0.0023 | 0.0025 | 0.0028 | 0.0033 | 66% |
| Al–O | 1.757 | 1 | 0.0023 | 0.0023 | 0.0023 | 0.0025 | 0.0028 | 0.0033 | 66% |
| Al–O | 1.757 | 1 | 0.0023 | 0.0023 | 0.0023 | 0.0024 | 0.0028 | 0.0033 | 66% |
| Al–O | 1.765 | 1 | 0.0023 | 0.0023 | 0.0024 | 0.0025 | 0.0029 | 0.0034 | 65% |
| Al–O | 1.767 | 1 | 0.0024 | 0.0024 | 0.0025 | 0.0028 | 0.0033 | 0.0039 | 72% |
| Al–O | 1.767 | 1 | 0.0023 | 0.0023 | 0.0024 | 0.0026 | 0.0030 | 0.0036 | 70% |
| Al–O | 1.770 | 1 | 0.0024 | 0.0024 | 0.0024 | 0.0026 | 0.0031 | 0.0037 | 70% |
| Al–O | 1.773 | 1 | 0.0024 | 0.0024 | 0.0024 | 0.0026 | 0.0031 | 0.0037 | 67% |
| Al–O | 1.776 | 1 | 0.0024 | 0.0024 | 0.0025 | 0.0027 | 0.0031 | 0.0037 | 66% |
| Al–O | 1.777 | 1 | 0.0024 | 0.0024 | 0.0024 | 0.0026 | 0.0031 | 0.0036 | 66% |
| Al–O | 1.778 | 1 | 0.0025 | 0.0025 | 0.0026 | 0.0028 | 0.0034 | 0.0040 | 70% |
| Al–O | 1.779 | 1 | 0.0024 | 0.0025 | 0.0026 | 0.0028 | 0.0034 | 0.0040 | 68% |
| Al–O | 1.784 | 1 | 0.0025 | 0.0025 | 0.0026 | 0.0028 | 0.0033 | 0.0040 | 67% |
| Al–O | 1.788 | 1 | 0.0025 | 0.0025 | 0.0026 | 0.0028 | 0.0033 | 0.0040 | 66% |
| Al–O | 1.790 | 1 | 0.0025 | 0.0025 | 0.0026 | 0.0028 | 0.0034 | 0.0040 | 67% |
| Al–O | 1.794 | 1 | 0.0025 | 0.0025 | 0.0026 | 0.0029 | 0.0034 | 0.0041 | 68% |
| Al–O | 1.795 | 1 | 0.0025 | 0.0025 | 0.0026 | 0.0029 | 0.0034 | 0.0041 | 68% |
| Sc–O | 2.012 | 1 | 0.0026 | 0.0027 | 0.0029 | 0.0034 | 0.0043 | 0.0053 | 61% |
| Sc–O | 2.012 | 1 | 0.0027 | 0.0027 | 0.0030 | 0.0035 | 0.0044 | 0.0055 | 60% |
| Sc–O | 2.018 | 1 | 0.0027 | 0.0027 | 0.0030 | 0.0035 | 0.0045 | 0.0055 | 60% |
| Sc–O | 2.022 | 1 | 0.0028 | 0.0028 | 0.0031 | 0.0036 | 0.0046 | 0.0058 | 60% |
| Sc–O | 2.024 | 1 | 0.0027 | 0.0028 | 0.0031 | 0.0036 | 0.0046 | 0.0057 | 60% |
| Sc–O | 2.043 | 1 | 0.0029 | 0.0030 | 0.0033 | 0.0039 | 0.0051 | 0.0063 | 57% |
| Sc–O | 2.070 | 1 | 0.0030 | 0.0031 | 0.0035 | 0.0043 | 0.0056 | 0.0070 | 59% |
| Sc–O | 2.071 | 1 | 0.0031 | 0.0031 | 0.0036 | 0.0043 | 0.0056 | 0.0071 | 58% |
| Sc–O | 2.096 | 1 | 0.0030 | 0.0031 | 0.0034 | 0.0040 | 0.0052 | 0.0066 | 47% |
| Sc–O | 2.098 | 1 | 0.0031 | 0.0031 | 0.0035 | 0.0041 | 0.0054 | 0.0068 | 47% |
| Sc–O | 2.099 | 1 | 0.0031 | 0.0031 | 0.0035 | 0.0041 | 0.0053 | 0.0066 | 47% |
| Sc–O | 2.104 | 1 | 0.0032 | 0.0032 | 0.0036 | 0.0044 | 0.0057 | 0.0072 | 46% |
| Sc–O | 2.108 | 1 | 0.0037 | 0.0038 | 0.0045 | 0.0056 | 0.0076 | 0.0097 | 57% |
| Sc–O | 2.113 | 1 | 0.0032 | 0.0033 | 0.0037 | 0.0044 | 0.0057 | 0.0072 | 45% |
| Sc–O | 2.120 | 1 | 0.0032 | 0.0033 | 0.0037 | 0.0045 | 0.0059 | 0.0074 | 45% |
| Sc–O | 2.123 | 1 | 0.0032 | 0.0032 | 0.0036 | 0.0043 | 0.0057 | 0.0071 | 45% |
| Sc–O | 2.129 | 1 | 0.0039 | 0.0040 | 0.0048 | 0.0060 | 0.0082 | 0.0105 | 54% |
| Sc–O | 2.138 | 1 | 0.0033 | 0.0034 | 0.0038 | 0.0046 | 0.0061 | 0.0077 | 43% |
| Sc–O | 2.159 | 1 | 0.0043 | 0.0048 | 0.0063 | 0.0083 | 0.0116 | 0.0151 | 41% |
| Sc–O | 2.167 | 1 | 0.0035 | 0.0036 | 0.0042 | 0.0051 | 0.0069 | 0.0087 | 42% |
| Sc–O | 2.175 | 1 | 0.0036 | 0.0037 | 0.0043 | 0.0053 | 0.0071 | 0.0091 | 40% |
| Sc–O | 2.177 | 1 | 0.0043 | 0.0047 | 0.0061 | 0.0080 | 0.0111 | 0.0144 | 37% |
| Sc–O | 2.189 | 1 | 0.0038 | 0.0039 | 0.0047 | 0.0058 | 0.0079 | 0.0101 | 40% |
| Sc–O | 2.193 | 1 | 0.0038 | 0.0040 | 0.0048 | 0.0060 | 0.0082 | 0.0104 | 39% |
| Sc–O | 2.193 | 1 | 0.0037 | 0.0038 | 0.0045 | 0.0056 | 0.0076 | 0.0097 | 38% |
| Sc–O | 2.198 | 1 | 0.0038 | 0.0039 | 0.0047 | 0.0058 | 0.0079 | 0.0101 | 37% |
| Sc–O | 2.208 | 1 | 0.0038 | 0.0039 | 0.0046 | 0.0058 | 0.0078 | 0.0100 | 37% |
| Sc–O | 2.219 | 1 | 0.0038 | 0.0040 | 0.0048 | 0.0060 | 0.0082 | 0.0105 | 34% |
| Sc–O | 2.465 | 1 | 0.0069 | 0.0090 | 0.0142 | 0.0200 | 0.0291 | 0.0384 | −14% |
| Sc–O | 2.561 | 1 | 0.0079 | 0.0111 | 0.0183 | 0.0262 | 0.0384 | 0.0508 | −26% |
| Ce–O | 2.359 | 1 | 0.0032 | 0.0033 | 0.0040 | 0.0050 | 0.0068 | 0.0088 | 49% |
| Ce–O | 2.375 | 1 | 0.0033 | 0.0035 | 0.0043 | 0.0054 | 0.0074 | 0.0095 | 47% |
| Ce–O | 2.384 | 1 | 0.0034 | 0.0036 | 0.0044 | 0.0056 | 0.0077 | 0.0099 | 45% |
| Ce–O | 2.393 | 1 | 0.0034 | 0.0035 | 0.0043 | 0.0054 | 0.0074 | 0.0095 | 46% |
| Ce–O | 2.406 | 1 | 0.0035 | 0.0037 | 0.0046 | 0.0059 | 0.0082 | 0.0106 | 43% |
| Ce–O | 2.408 | 1 | 0.0035 | 0.0037 | 0.0046 | 0.0058 | 0.0080 | 0.0104 | 44% |
| Ce–O | 2.438 | 1 | 0.0032 | 0.0036 | 0.0047 | 0.0061 | 0.0084 | 0.0109 | 46% |
| Ce–O | 2.452 | 1 | 0.0034 | 0.0037 | 0.0049 | 0.0064 | 0.0090 | 0.0116 | 45% |
| Ce–O | 2.460 | 1 | 0.0033 | 0.0035 | 0.0044 | 0.0056 | 0.0077 | 0.0099 | 38% |
| Ce–O | 2.463 | 1 | 0.0033 | 0.0036 | 0.0045 | 0.0057 | 0.0079 | 0.0102 | 36% |
| Ce–O | 2.467 | 1 | 0.0034 | 0.0036 | 0.0046 | 0.0059 | 0.0081 | 0.0105 | 37% |
| Ce–O | 2.471 | 1 | 0.0034 | 0.0037 | 0.0047 | 0.0061 | 0.0084 | 0.0108 | 36% |
| Ce–O | 2.483 | 1 | 0.0034 | 0.0036 | 0.0046 | 0.0059 | 0.0081 | 0.0105 | 36% |
| Ce–O | 2.489 | 1 | 0.0035 | 0.0038 | 0.0048 | 0.0062 | 0.0086 | 0.0111 | 35% |
| Ce–O | 2.516 | 1 | 0.0034 | 0.0037 | 0.0048 | 0.0063 | 0.0087 | 0.0113 | 38% |
| Ce–O | 2.519 | 1 | 0.0034 | 0.0037 | 0.0048 | 0.0063 | 0.0087 | 0.0112 | 39% |
| Ce–O | 2.524 | 1 | 0.0035 | 0.0038 | 0.0050 | 0.0065 | 0.0090 | 0.0117 | 38% |
| Ce–O | 2.540 | 1 | 0.0036 | 0.0040 | 0.0052 | 0.0068 | 0.0096 | 0.0124 | 37% |
| Ce–O | 2.621 | 1 | 0.0042 | 0.0047 | 0.0063 | 0.0084 | 0.0118 | 0.0154 | 22% |
| Ce–O | 2.622 | 1 | 0.0042 | 0.0047 | 0.0063 | 0.0085 | 0.0120 | 0.0156 | 23% |
| Ce–O | 2.628 | 1 | 0.0044 | 0.0049 | 0.0066 | 0.0089 | 0.0126 | 0.0165 | 21% |
| Ce–O | 2.640 | 1 | 0.0044 | 0.0049 | 0.0067 | 0.0090 | 0.0128 | 0.0167 | 20% |
| Ce–O | 2.684 | 1 | 0.0052 | 0.0065 | 0.0097 | 0.0135 | 0.0195 | 0.0257 | 5% |
| Ce–O | 2.721 | 1 | 0.0052 | 0.0065 | 0.0097 | 0.0135 | 0.0195 | 0.0256 | 3% |

Where a shell is narrow, a measurement sees its thermal σ² and the static variance of its lengths added together. By kind, and split at any gap of over 0.2 Å, these are:

| Pair | Contacts in the primitive cell | Mean length (Å) | Static variance (Å²) | Thermal σ² at 20 K (Å²) | At 300 K | Range of lengths (Å) | Range of σ² at 300 K |
| --- | --- | --- | --- | --- | --- | --- | --- |
| Al–O | 32 | 1.760 | 0.0003 | 0.0023 | 0.0025 | 1.734 to 1.795 | 0.0023 to 0.0029 |
| Sc–O from 2.01 Å | 28 | 2.117 | 0.0041 | 0.0033 | 0.0049 | 2.012 to 2.219 | 0.0034 to 0.0083 |
| Sc–O from 2.46 Å | 2 | 2.513 | 0.0023 | 0.0074 | 0.0231 | 2.465 to 2.561 | 0.0200 to 0.0262 |
| Ce–O | 24 | 2.503 | 0.0100 | 0.0037 | 0.0070 | 2.359 to 2.721 | 0.0050 to 0.0135 |

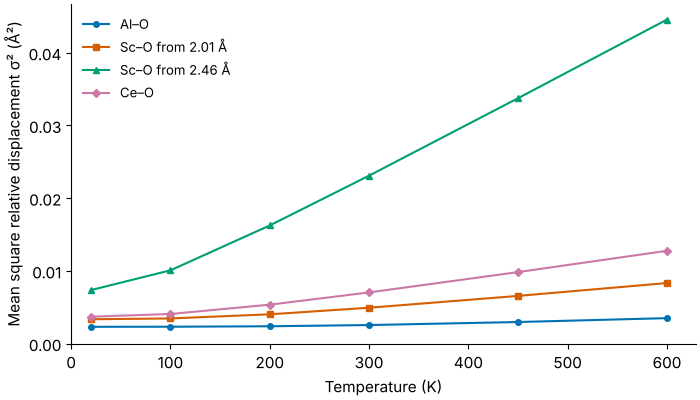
The mean σ² of each kind of near contact in F1. A stiff bond has a small value that rises slowly.

### Pair distribution

Every pair within 13.5 Å adds a Gaussian of variance σ² at its distance. With ρᵢⱼ(r) the pairs of two elements per Å and per atom, each counted from both of its atoms, ρ the atoms per Å³ and w an element's weight, G(r) = Σ wᵢ·wⱼ·ρᵢⱼ(r)/(⟨w⟩²·r) − 4πr·ρ. Here ρ = 1/11.916. For X-rays w is taken as the atomic number, and for neutrons it is the natural element's scattering length in pymatgen's table. At 300 K, in 1/Å²:

| r (Å) | X-rays | neutrons |
| --- | --- | --- |
| 1.20 | −1.27 | −1.27 |
| 1.30 | −1.37 | −1.37 |
| 1.40 | −1.48 | −1.48 |
| 1.50 | −1.58 | −1.58 |
| 1.60 | −1.65 | −1.65 |
| 1.70 | 0.12 | 0.28 |
| 1.80 | 0.57 | 0.77 |
| 1.90 | −1.75 | −1.55 |
| 2.00 | −0.84 | 0.92 |
| 2.10 | −0.04 | 2.95 |
| 2.20 | −0.79 | 1.14 |
| 2.30 | −0.99 | −1.13 |
| 2.40 | 0.68 | −1.24 |
| 2.50 | 0.81 | −1.26 |
| 2.60 | −0.63 | −1.49 |
| 2.70 | −1.32 | −0.74 |
| 2.80 | −1.44 | 0.64 |
| 2.90 | −1.46 | 1.42 |
| 3.00 | −1.87 | 0.52 |
| 3.10 | −1.20 | 0.06 |
| 3.20 | 2.72 | 1.45 |
| 3.30 | 2.42 | 1.20 |
| 3.40 | 3.80 | 2.03 |
| 3.50 | 2.42 | 1.06 |
| 3.60 | 1.05 | 0.04 |
| 3.70 | 1.51 | 0.79 |
| 3.80 | 0.78 | 0.40 |
| 3.90 | −1.35 | −1.31 |
| 4.00 | −2.66 | −2.45 |
| 4.10 | −2.45 | −2.60 |
| 4.20 | −0.28 | −1.95 |
| 4.30 | 0.47 | −1.16 |
| 4.40 | −0.15 | −0.19 |
| 4.50 | 0.11 | 0.79 |
| 4.60 | −0.11 | 0.93 |
| 4.70 | −1.29 | 0.63 |
| 4.80 | −1.66 | 0.16 |
| 4.90 | −0.44 | 0.28 |
| 5.00 | 1.09 | 1.34 |
| 5.10 | 0.88 | 0.94 |
| 5.20 | 0.44 | −0.05 |
| 5.30 | 0.27 | −0.22 |
| 5.40 | −0.12 | 0.00 |
| 5.50 | 0.24 | 0.00 |
| 5.60 | 0.19 | 0.00 |
| 5.70 | 0.16 | 0.38 |
| 5.80 | −0.12 | 0.30 |
| 5.90 | −1.06 | −1.36 |
| 6.00 | −2.15 | −2.87 |
| 6.10 | −2.09 | −2.43 |
| 6.20 | −1.08 | −1.05 |
| 6.30 | 0.22 | −0.23 |
| 6.40 | 0.81 | 0.09 |
| 6.50 | 0.43 | 0.12 |
| 6.60 | 2.39 | 1.29 |
| 6.70 | 5.95 | 3.58 |
| 6.80 | 4.93 | 3.64 |
| 6.90 | 1.26 | 1.75 |
| 7.00 | −0.88 | −0.02 |
| 7.10 | −1.68 | −0.76 |
| 7.20 | −1.26 | −0.54 |
| 7.30 | −1.00 | −0.14 |
| 7.40 | −0.70 | 0.16 |
| 7.50 | −0.37 | −0.10 |
| 7.60 | −0.69 | −0.78 |
| 7.70 | −1.22 | −0.71 |
| 7.80 | 0.35 | 0.71 |
| 7.90 | 0.17 | 0.66 |
| 8.00 | −2.17 | −0.74 |

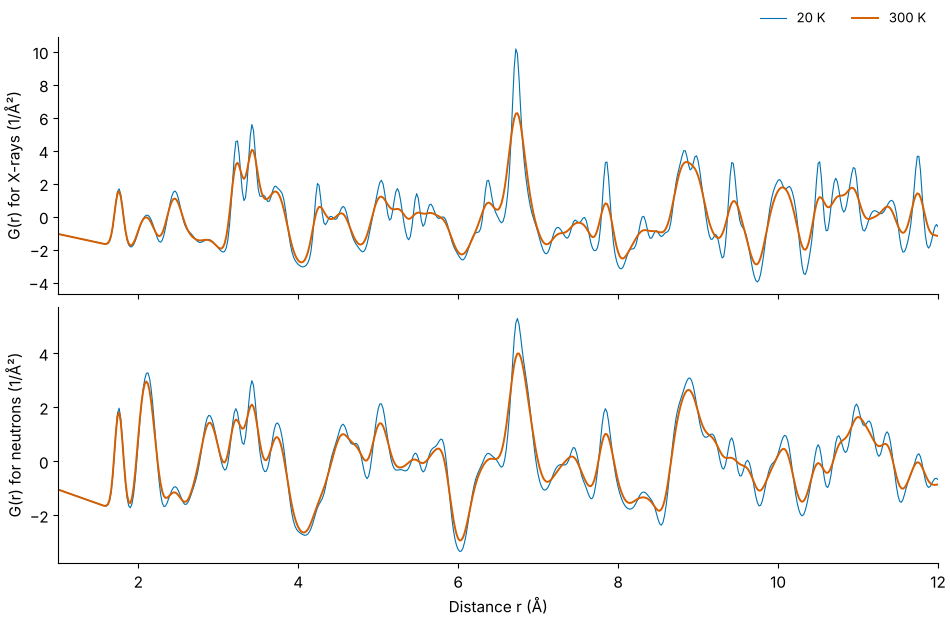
The reduced pair distribution function of F1 at 20 and 300 K, weighted for X-rays and for neutrons. The peaks' widths come from harmonic vibration alone, with no instrument's blur.

### Kinetic energies and isotopes

An atom's kinetic energy K is half of its share of every mode's energy, and its mean force constant is its mass times its mean square angular frequency. K exceeds the classical 3kT/2 by an amount that, when hot, goes as the force constant over the mass, so among one element's sites the stiffest draws the heavy isotopes most. Modes too soft to count elsewhere are given their classical energy here. For a nominal isotope one unit heavier than the element's mean mass m, whether or not it has one, ln β = (K/kT − 3/2)/(m + 1), to first order in the mass. For the first site below at 300 K that is (55.729/25.852 − 1.5)/(16.00 + 1) = 38.57×10⁻³. Between two phases at equilibrium the difference of their 1000 ln β is the vibrational part of the fractionation, per thousand. In the heaviest elements the nucleus's size matters more.

| Element | Atoms | Nearest neighbour (Å) | K at 20 K (meV) | K at 300 K | K at 600 K | Force constant (N/m) | 1000 ln β at 300 K | At 600 K |
| --- | --- | --- | --- | --- | --- | --- | --- | --- |
| O | 1 | 1.778 | 42.641 | 55.729 | 86.995 | 250 | 38.57 | 10.74 |
| O | 1 | 1.737 | 44.839 | 58.086 | 88.537 | 294 | 43.94 | 12.49 |
| O | 1 | 1.752 | 42.425 | 55.207 | 86.635 | 240 | 37.39 | 10.33 |
| O | 1 | 1.757 | 44.571 | 55.907 | 86.950 | 247 | 38.98 | 10.69 |
| O | 1 | 1.739 | 42.703 | 55.483 | 86.827 | 245 | 38.01 | 10.55 |
| O | 1 | 1.765 | 43.996 | 55.506 | 86.711 | 241 | 38.07 | 10.42 |
| O | 1 | 1.755 | 44.773 | 56.059 | 87.040 | 250 | 39.32 | 10.79 |
| O | 1 | 1.749 | 42.026 | 55.016 | 86.538 | 237 | 36.95 | 10.22 |
| O | 1 | 1.777 | 44.532 | 55.790 | 86.856 | 244 | 38.71 | 10.58 |
| O | 1 | 1.734 | 42.470 | 55.496 | 86.870 | 247 | 38.04 | 10.60 |
| O | 1 | 1.767 | 42.746 | 55.989 | 87.183 | 256 | 39.16 | 10.95 |
| O | 1 | 1.767 | 44.489 | 56.647 | 87.511 | 264 | 40.66 | 11.33 |
| O | 1 | 1.773 | 44.694 | 56.691 | 87.524 | 264 | 40.76 | 11.34 |
| O | 1 | 1.770 | 44.181 | 56.440 | 87.392 | 261 | 40.19 | 11.19 |
| O | 1 | 1.734 | 42.368 | 55.377 | 86.792 | 245 | 37.77 | 10.51 |
| O | 1 | 1.754 | 44.363 | 55.801 | 86.898 | 246 | 38.74 | 10.63 |
| O | 1 | 1.738 | 41.874 | 55.052 | 86.595 | 239 | 37.03 | 10.28 |
| O | 1 | 1.757 | 45.327 | 56.424 | 87.255 | 255 | 40.16 | 11.04 |
| O | 1 | 1.756 | 44.181 | 55.669 | 86.819 | 244 | 38.44 | 10.54 |
| O | 1 | 1.735 | 42.796 | 55.620 | 86.924 | 248 | 38.32 | 10.66 |
| O | 1 | 1.746 | 44.902 | 56.213 | 87.154 | 253 | 39.67 | 10.92 |
| O | 1 | 1.745 | 41.813 | 54.819 | 86.420 | 234 | 36.50 | 10.09 |
| O | 1 | 1.776 | 44.678 | 56.671 | 87.510 | 264 | 40.72 | 11.33 |
| O | 1 | 1.737 | 44.800 | 57.957 | 88.460 | 292 | 43.64 | 12.41 |
| Al | 1 | 1.749 | 45.126 | 57.131 | 87.772 | 456 | 25.37 | 7.06 |
| Al | 1 | 1.737 | 45.311 | 57.287 | 87.869 | 461 | 25.59 | 7.13 |
| Al | 1 | 1.734 | 44.850 | 56.979 | 87.683 | 452 | 25.16 | 7.00 |
| Al | 1 | 1.737 | 45.172 | 57.197 | 87.817 | 458 | 25.46 | 7.09 |
| Al | 1 | 1.735 | 44.613 | 56.780 | 87.560 | 446 | 24.89 | 6.91 |
| Al | 1 | 1.734 | 44.814 | 56.876 | 87.616 | 449 | 25.02 | 6.95 |
| Al | 1 | 1.752 | 45.009 | 57.033 | 87.712 | 453 | 25.24 | 7.02 |
| Al | 1 | 1.738 | 45.154 | 57.130 | 87.771 | 456 | 25.37 | 7.06 |
| Sc | 1 | 2.012 | 27.998 | 46.327 | 81.523 | 288 | 6.35 | 1.67 |
| Sc | 1 | 2.012 | 28.826 | 46.737 | 81.747 | 305 | 6.70 | 1.76 |
| Sc | 1 | 2.108 | 20.161 | 43.236 | 79.889 | 169 | 3.75 | 0.98 |
| Sc | 1 | 2.018 | 28.213 | 46.416 | 81.570 | 291 | 6.43 | 1.69 |
| Sc | 1 | 2.022 | 28.353 | 46.423 | 81.569 | 291 | 6.43 | 1.69 |
| Ce | 1 | 2.359 | 14.001 | 40.908 | 78.651 | 246 | 0.58 | 0.15 |
| Ce | 1 | 2.375 | 13.561 | 40.788 | 78.589 | 232 | 0.55 | 0.14 |
| Ce | 1 | 2.384 | 13.685 | 40.800 | 78.595 | 233 | 0.55 | 0.14 |

## Limits

The motion is harmonic, so the peaks are symmetric. These values have no error bar of their own. The potential has no spins, so magnetic order, its heat capacity and its coupling to the lattice are left out. No separate long-range electric term is added to the phonons, so the splitting of longitudinal from transverse optical modes is missing at Γ and rough near it.
